# Permittivity and Born charges: Be2VBr8, polymorph S69

The nominal charges in Be2VBr8 are Be +2, V +4 and Br -1.

## The electrons' response

A steady field polarises the electrons while the nuclei stay where they are. Density-functional perturbation theory gives that response, local fields included, here in HSE06 in our DFT code, starting from a mesh of 3×3×2 k-points. The cell is the one that was relaxed for the vibrations, in r²SCAN+rVV10 with a Hubbard U of 4.66 eV on V, and the axes are its Cartesian ones. The gap in this run is 1.92 eV.

It printed the following, with the sites numbered from 0 in the order Be1, Be2, V1, Br1, Br2, Br3, Br4, Br5, Br6, Br7, Br8.

```
  ε∞ (high-frequency dielectric tensor):
        3.360523     0.001722     0.027619
        0.001722     3.406824     0.002868
        0.027619     0.002868     3.260309
  Born effective charges Z* (e; rows j = field, columns β = displacement):
    site 0:
         1.31545   -0.00009   -0.02038
        -0.00018    2.31885    0.00004
        -0.00971   -0.00010    1.42949
    site 1:
         1.30044    0.00023   -0.01119
        -0.00007    2.24157    0.00045
         0.00246    0.00032    1.42866
    site 2:
         3.11512   -0.00045    0.33506
        -0.00028    3.01375   -0.00052
         0.27631   -0.00086    2.46642
    site 3:
        -1.28223    0.68322    0.24254
         0.66331   -0.75051   -0.22705
         0.22169   -0.20005   -0.12690
    site 4:
        -0.27460    0.23258   -0.40059
         0.21721   -0.74628    0.73668
        -0.36248    0.69799   -1.06263
    site 5:
        -1.28243   -0.68324    0.24259
        -0.66321   -0.75025    0.22736
         0.22160    0.20003   -0.12696
    site 6:
        -0.27420   -0.23171   -0.39996
        -0.21659   -0.74522   -0.73597
        -0.36165   -0.69647   -1.06154
    site 7:
        -0.33492    0.00679   -0.24203
        -0.01460   -1.14502    0.01807
        -0.23527    0.01194   -1.06814
    site 8:
        -0.97367   -0.00385    0.24804
        -0.03434   -1.14524   -0.01806
         0.24144    0.00707   -0.40493
    site 9:
        -0.33534   -0.00740   -0.24211
         0.01412   -1.14625   -0.01892
        -0.23592   -0.01278   -1.06852
    site 10:
        -0.97362    0.00394    0.24803
         0.03463   -1.14540    0.01792
         0.24154   -0.00709   -0.40495
  Z* charge neutrality: 8.080e-5 e pre-enforcement
```

The electronic permittivity ε∞, averaged over the crystal's symmetry, is:

```
3.3605  0.0000  0.0276
0.0000  3.4068  0.0000
0.0276  0.0000  3.2603
```

The principal values of the electronic permittivity ε∞ are 3.253, 3.368 and 3.407, with a mean of 3.343. Their square roots, 1.804, 1.835 and 1.846, are the refractive indices well below the gap and above the vibrations.

The log of the vibrations tells of the spins and the U.

With spin, this code has no perturbation theory for an electric field in r²SCAN, so that is in the hybrid HSE06, without a U, on the same structure and in the same spin order.

## Born charges

A Born charge Z*(αβ) is the dipole along α that appears for each Å that the atom moves along β, which is also the force along β in a field along α. The charges have to sum to zero over the cell. Our DFT code's raw ones missed that by 8.1e-05 e, which it took off itself. The printed tensors come to the following in e, for one atom of each site:

| Site | Atoms | Mean | Principal values of the symmetric part |
| --- | --- | --- | --- |
| Be1 | 1 | 1.688 | 1.31 1.43 2.32 |
| Be2 | 1 | 1.657 | 1.30 1.43 2.24 |
| V1 | 1 | 2.865 | 2.35 3.01 3.24 |
| Br1 | 2 | -0.720 | -1.80 -0.30 -0.06 |
| Br2 | 2 | -0.694 | -1.77 -0.22 -0.10 |
| Br5 | 2 | -0.850 | -1.16 -1.13 -0.26 |
| Br6 | 2 | -0.841 | -1.15 -1.06 -0.31 |

The mean Born charges are +1.67 on Be (nominally +2), +2.87 on V (nominally +4) and -0.78 on Br (nominally -1). A Born charge differs from the ion's own charge because electrons shift along the bonds as their lengths change. The nominal charges are only those assumed for the formula, and needn't be the ions' own.

## The lattice's part

In a slow field the ions move too, along the modes that were calculated for the vibrations at Γ. A mode with the mass-weighted eigenvector e has the dipole p(α) = Σ Z*(αβ) e(β)/√m, summed over the atoms, and adds 4π(e²/4πε₀) p(α) p(β)/(V ω²) to the permittivity, where e²/4πε₀ = 14.400 eV Å.

For the mode that adds most, at 427 cm⁻¹ (A), |p|² is 1.22259 e²/amu, ω² is 0.67134 eV/Å²/amu and V is 323.38 Å³. So it adds 4π × 14.400 × 1.22259/(323.38 × 0.67134) = 1.019 to the trace, or 0.340 to the mean. All the real modes that carry a dipole follow.

| cm⁻¹ | Symmetry | Dipole p (e/√amu) | Δε xx | yy | zz | yz | xz | xy | Mean |
| --- | --- | --- | --- | --- | --- | --- | --- | --- | --- |
| 28.7 | A | 0.0000 0.0005 0.0000 | 0.000 | 0.000 | 0.000 | 0.000 | 0.000 | 0.000 | 0.000 |
| 31.9 | B | -0.0030 0.0000 0.0015 | 0.001 | 0.000 | 0.000 | 0.000 | -0.001 | 0.000 | 0.001 |
| 35.9 | A | 0.0000 0.0001 0.0000 | 0.000 | 0.000 | 0.000 | 0.000 | 0.000 | 0.000 | 0.000 |
| 44.8 | B | 0.0007 0.0000 0.0031 | 0.000 | 0.000 | 0.001 | 0.000 | 0.000 | 0.000 | 0.000 |
| 50.7 | B | 0.0045 0.0000 -0.0084 | 0.001 | 0.000 | 0.004 | 0.000 | -0.002 | 0.000 | 0.002 |
| 50.9 | A | 0.0000 -0.0020 0.0000 | 0.000 | 0.000 | 0.000 | 0.000 | 0.000 | 0.000 | 0.000 |
| 54.7 | B | 0.0160 0.0000 -0.0004 | 0.013 | 0.000 | 0.000 | 0.000 | 0.000 | 0.000 | 0.004 |
| 68.2 | A | 0.0000 -0.0264 0.0000 | 0.000 | 0.023 | 0.000 | 0.000 | 0.000 | 0.000 | 0.008 |
| 73.4 | A | 0.0000 -0.0473 0.0000 | 0.000 | 0.063 | 0.000 | 0.000 | 0.000 | 0.000 | 0.021 |
| 75.7 | B | 0.0658 0.0000 0.0288 | 0.115 | 0.000 | 0.022 | 0.000 | 0.050 | 0.000 | 0.046 |
| 78.2 | A | 0.0000 -0.0504 0.0000 | 0.000 | 0.063 | 0.000 | 0.000 | 0.000 | 0.000 | 0.021 |
| 91.8 | B | -0.0105 0.0000 -0.0194 | 0.002 | 0.000 | 0.007 | 0.000 | 0.004 | 0.000 | 0.003 |
| 94.0 | A | 0.0000 -0.0043 0.0000 | 0.000 | 0.000 | 0.000 | 0.000 | 0.000 | 0.000 | 0.000 |
| 105.7 | B | 0.0010 0.0000 0.0193 | 0.000 | 0.000 | 0.005 | 0.000 | 0.000 | 0.000 | 0.002 |
| 108.2 | B | 0.0061 0.0000 -0.0080 | 0.000 | 0.000 | 0.001 | 0.000 | -0.001 | 0.000 | 0.000 |
| 109.8 | B | 0.0001 0.0000 -0.0031 | 0.000 | 0.000 | 0.000 | 0.000 | 0.000 | 0.000 | 0.000 |
| 111.8 | B | -0.0026 0.0000 -0.0029 | 0.000 | 0.000 | 0.000 | 0.000 | 0.000 | 0.000 | 0.000 |
| 168.0 | A | 0.0000 -0.0018 0.0000 | 0.000 | 0.000 | 0.000 | 0.000 | 0.000 | 0.000 | 0.000 |
| 170.9 | A | 0.0000 -0.0027 0.0000 | 0.000 | 0.000 | 0.000 | 0.000 | 0.000 | 0.000 | 0.000 |
| 202.3 | A | 0.0000 -0.0101 0.0000 | 0.000 | 0.000 | 0.000 | 0.000 | 0.000 | 0.000 | 0.000 |
| 203.6 | A | 0.0000 -0.0010 0.0000 | 0.000 | 0.000 | 0.000 | 0.000 | 0.000 | 0.000 | 0.000 |
| 330.3 | A | 0.0000 -0.4743 0.0000 | 0.000 | 0.314 | 0.000 | 0.000 | 0.000 | 0.000 | 0.105 |
| 334.3 | B | -0.4724 0.0000 -0.2268 | 0.304 | 0.000 | 0.070 | 0.000 | 0.146 | 0.000 | 0.125 |
| 373.1 | B | -0.1776 0.0000 0.4052 | 0.034 | 0.000 | 0.179 | 0.000 | -0.079 | 0.000 | 0.071 |
| 380.0 | B | 0.0017 0.0000 -0.0164 | 0.000 | 0.000 | 0.000 | 0.000 | 0.000 | 0.000 | 0.000 |
| 381.8 | B | -0.0018 0.0000 -0.0014 | 0.000 | 0.000 | 0.000 | 0.000 | 0.000 | 0.000 | 0.000 |
| 427.3 | A | 0.0000 1.1057 0.0000 | 0.000 | 1.019 | 0.000 | 0.000 | 0.000 | 0.000 | 0.340 |
| 516.4 | B | 0.6288 0.0000 -0.1031 | 0.226 | 0.000 | 0.006 | 0.000 | -0.037 | 0.000 | 0.077 |
| 529.5 | B | 0.0927 0.0000 0.6540 | 0.005 | 0.000 | 0.232 | 0.000 | 0.033 | 0.000 | 0.079 |
| 598.1 | A | 0.0000 -0.0104 0.0000 | 0.000 | 0.000 | 0.000 | 0.000 | 0.000 | 0.000 | 0.000 |

With ε∞, the static permittivity is:

```
4.062  0.000  0.141
0.000  4.890  0.000
0.141  0.000  3.788
```

Its principal values are 3.73, 4.12 and 4.89, with a mean of 4.25, of which the lattice gives 21%. It is the value at fixed cell shape, harmonic and at 0 K.

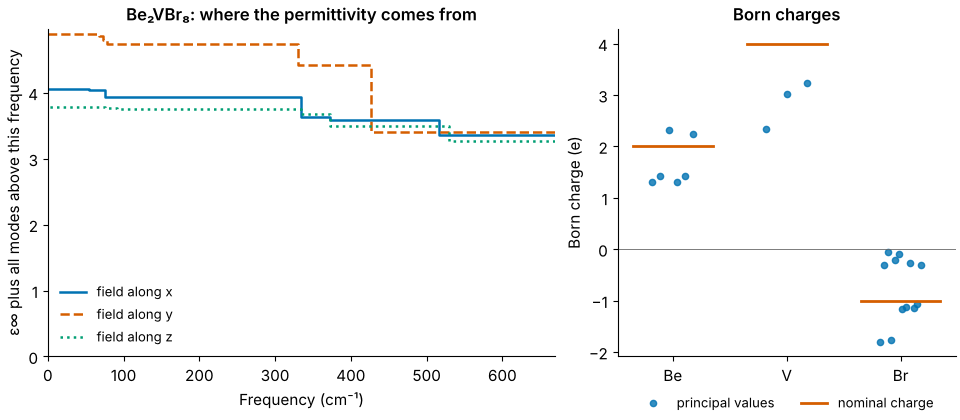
Left: the diagonal entries of the permittivity of polymorph S69 of Be2VBr8, as ε∞ plus what each real polar mode adds, summed from the highest mode down, so that they reach the static values at zero frequency. Right: the three principal values of the Born charge of each site, by element.

## Longitudinal modes

A long longitudinal wave of polarisation carries its own field, which stiffens it. For a wave along the unit vector q, the dynamical matrix gains 4π(e²/4πε₀) (q·p)(q·p)′/(V q·ε∞·q) between any two polar modes. The table has the polar modes' frequencies in cm⁻¹, in order, without that field and for waves along each axis. A row needn't be one mode throughout, since the field mixes them.

| No field | q along x | q along y | q along z |
| --- | --- | --- | --- |
| 28.7 | 28.7 | 28.7 | 28.7 |
| 31.9 | 31.9 | 31.9 | 31.9 |
| 35.9 | 35.9 | 35.9 | 35.9 |
| 44.8 | 44.8 | 44.8 | 44.8 |
| 50.7 | 50.7 | 50.7 | 50.8 |
| 50.9 | 50.9 | 50.9 | 50.9 |
| 54.7 | 54.8 | 54.7 | 54.7 |
| 68.2 | 68.2 | 68.3 | 68.2 |
| 73.4 | 73.4 | 73.8 | 73.4 |
| 75.7 | 76.8 | 75.7 | 75.9 |
| 78.2 | 78.2 | 78.7 | 78.2 |
| 91.8 | 91.8 | 91.8 | 91.9 |
| 94.0 | 94.0 | 94.0 | 94.0 |
| 105.7 | 105.7 | 105.7 | 105.8 |
| 108.2 | 108.2 | 108.2 | 108.2 |
| 109.8 | 109.8 | 109.8 | 109.8 |
| 111.8 | 111.8 | 111.8 | 111.8 |
| 168.0 | 168.0 | 168.0 | 168.0 |
| 170.9 | 170.9 | 170.9 | 170.9 |
| 202.3 | 202.3 | 202.3 | 202.3 |
| 203.6 | 203.6 | 203.6 | 203.6 |
| 330.3 | 330.3 | 334.3 | 330.3 |
| 334.3 | 346.7 | 338.6 | 336.8 |
| 373.1 | 375.5 | 373.1 | 379.9 |
| 380.0 | 380.0 | 380.0 | 381.8 |
| 381.8 | 381.8 | 381.8 | 382.6 |
| 427.3 | 427.3 | 491.6 | 427.3 |
| 516.4 | 528.7 | 516.4 | 516.6 |
| 529.5 | 535.9 | 529.5 | 549.5 |
| 598.1 | 598.1 | 598.1 | 598.1 |

The Lyddane–Sachs–Teller relation checks the bookkeeping: the product of the squared frequencies with the field, over that without it, has to equal ε(0)/ε∞ along q. Along x the product is 1.209, and 4.062/3.361 = 1.209. Along y the product is 1.435, and 4.890/3.407 = 1.435. Along z the product is 1.162, and 3.788/3.260 = 1.162.

Over all directions the highest polar vibration reaches 598 cm⁻¹, against 598 without the field.

## Error bars

The response was calculated again on the same structure on a mesh of 4×4×2, to see how much rests on the k-points. That run printed:

```
  ε∞ (high-frequency dielectric tensor):
        3.376227     0.001160     0.028966
        0.001160     3.429383     0.002978
        0.028966     0.002978     3.263733
  Born effective charges Z* (e; rows j = field, columns β = displacement):
    site 0:
         1.31451   -0.00003   -0.02036
        -0.00024    2.31867   -0.00007
        -0.00993    0.00003    1.42943
    site 1:
         1.29950    0.00012   -0.01056
        -0.00006    2.24238    0.00023
         0.00237    0.00018    1.42878
    site 2:
         3.11381   -0.00020    0.33534
        -0.00006    3.00626   -0.00037
         0.27615   -0.00061    2.46582
    site 3:
        -1.28130    0.68227    0.24258
         0.65949   -0.74761   -0.22751
         0.22164   -0.20027   -0.12650
    site 4:
        -0.27417    0.23172   -0.40059
         0.21590   -0.74396    0.73553
        -0.36210    0.69728   -1.06245
    site 5:
        -1.28138   -0.68233    0.24262
        -0.65947   -0.74742    0.22774
         0.22140    0.20021   -0.12652
    site 6:
        -0.27389   -0.23125   -0.40019
        -0.21561   -0.74344   -0.73508
        -0.36142   -0.69606   -1.06149
    site 7:
        -0.33524    0.00741   -0.24244
        -0.01353   -1.14632    0.01900
        -0.23535    0.01224   -1.06876
    site 8:
        -0.97316   -0.00386    0.24805
        -0.03434   -1.14568   -0.01763
         0.24151    0.00720   -0.40467
    site 9:
        -0.33550   -0.00771   -0.24248
         0.01335   -1.14679   -0.01930
        -0.23590   -0.01287   -1.06892
    site 10:
        -0.97318    0.00385    0.24802
         0.03458   -1.14608    0.01746
         0.24162   -0.00734   -0.40473
  Z* charge neutrality: 8.866e-5 e pre-enforcement
```

Its mean ε∞ is 3.3564, and its Born charges differ from the first run's by at most 0.008 e.

The mean of ε∞ is 3.34 ± 0.02. Worked out again, it changes by 0.014 with the field's response from the other k-mesh.

The mean static permittivity is 4.25 ± 0.02. Worked out again, it changes by 0.002 with every frequency raised by 0.06%, as the tests moved the first frozen mode, with its noise added in quadrature; by 0.013 with the field's response from the other k-mesh. In quadrature those give 0.013.

The error bars are numerical, and rounded up. They leave out the functional's own error, which is usually the larger, and all effects of temperature.

```
Our DFT code, HSE06 with spin, ε∞ and the Born charges: 11 atoms (C2 at rest), 3×3×2 k-points, 500 eV, 49 s on one NVIDIA GB200 GPU
Our DFT code, HSE06 with spin, ε∞ and the Born charges on the finer mesh: 11 atoms (C2 at rest), 4×4×2 k-points, 500 eV, 70 s on one NVIDIA GB200 GPU
```

## Limits

The static value is harmonic, at 0 K and fixed cell shape, and leaves out any conduction by ions or electrons.
